# Compression and biaxial strain: Sr6Ti3Ge2RuO18, polymorph F1 (part 2 of 2)

Calculated with VASP (r²SCAN+rVV10+U).

The nominal charges in Sr6Ti3Ge2RuO18 are Sr +2, Ti +4, Ge +4, Ru +4 and O -2.

## Compression and biaxial strain of Sr6Ti3Ge2RuO18, polymorph F1

```
 POSITION                                       TOTAL-FORCE (eV/Angst)
 -----------------------------------------------------------------------------------
      4.62620      2.70545      7.67316        -0.002624     -0.001183      0.001070
      2.31480     -6.72462      7.61046        -0.002606     -0.000733     -0.004598
      4.63470      0.00489      7.68087        -0.003884     -0.004576     -0.002148
      3.09524      0.03651      5.42946         0.003322      0.000035     -0.002685
      5.50222     -1.34184      5.48750         0.004893      0.000624      0.002129
      3.13763     -2.68572      5.45015         0.005284      0.004071      0.001939
      1.50547     -2.65934      3.29556        -0.002111      0.000145      0.001701
      3.88071     -4.02416      3.22953        -0.000788      0.000995     -0.001794
      6.19770      2.71542      3.32485        -0.001882      0.001926      0.003473
      3.13139     -5.38813      5.48974         0.002723      0.000197     -0.001401
      0.74307      1.36493      5.53838         0.000420      0.000346      0.003870
     -1.52979      0.03145      5.45669         0.001883      0.000680     -0.001892
      6.19707     -0.00489      3.28442        -0.003884      0.004576     -0.002148
      3.87717      6.72462      3.21401        -0.002606      0.000733     -0.004598
      6.18857     -2.70545      3.27671        -0.002624      0.001183      0.001070
      4.68738     -2.72549      1.08754         0.002314     -0.001062      0.000708
      2.33321      4.02250      1.15364         0.003214     -0.000719      0.003373
      4.72259     -5.35891      1.08079         0.003328      0.001621     -0.001482
      1.47921      2.72961      3.29269        -0.002396      0.001438      0.000493
      3.80058      1.36628      3.24048        -0.002618      0.001215     -0.003653
      1.47042     -0.00909      3.27562        -0.003311     -0.001997      0.000657
      0.03258     -0.03145      1.06024         0.001883     -0.000680     -0.001892
      2.30543     -1.36493      1.14192         0.000420     -0.000346      0.003870
      4.69375      5.38813      1.09329         0.002723     -0.000197     -0.001401
      4.63533     -2.71542      7.72131        -0.001882     -0.001926      0.003473
      2.31834      4.02416      7.62599        -0.000788     -0.000995     -0.001794
     -0.05689      2.65934      7.69201        -0.002111     -0.000145      0.001701
      4.70000      2.68572      1.05369         0.005284     -0.004071      0.001939
      7.06459      1.34184      1.09105         0.004893     -0.000624      0.002129
      4.65761     -0.03651      1.03300         0.003322     -0.000035     -0.002685
     -0.09195      0.00909      7.67207        -0.003311      0.001997      0.000657
      2.23822     -1.36628      7.63693        -0.002618     -0.001215     -0.003653
     -0.08316     -2.72961      7.68914        -0.002396     -0.001438      0.000493
      3.16022      5.35891      5.47724         0.003328     -0.001621     -0.001482
      0.77084     -4.02250      5.55010         0.003214      0.000719      0.003373
      3.12501      2.72549      5.48400         0.002314      0.001062      0.000708
      3.91531     -6.69967      0.00151         0.001644      0.009907      0.011382
      2.31090     -4.04654      4.37075        -0.003484     -0.011396     -0.012291
      2.35295      6.69967      4.39796         0.001644     -0.009907      0.011382
      2.29361      1.36177      4.36848         0.001752      0.001477      0.001964
      0.74854      4.04654      8.76720        -0.003484      0.011396     -0.012291
      0.73125     -1.36177      8.76494         0.001752     -0.001477      0.001964
     -0.80076      1.34872      6.57636         0.002550     -0.000997     -0.000530
      5.43917     -4.02513      2.18756        -0.003346     -0.003020     -0.001461
      0.76160     -1.34872      2.17991         0.002550      0.000997     -0.000530
      3.87680      4.02513      6.58401        -0.003346      0.003020     -0.001461
      5.43023      1.35949      5.48299        -0.001057      0.000731     -0.001953
      3.86641     -1.34983      3.26391         0.000680      0.002052     -0.000976
      2.32934     -4.02655      1.08001         0.000815      0.000743      0.000494
      3.88842     -6.72359      3.28696         0.000811      0.001745      0.000743
      6.99259     -1.35949      1.08654        -0.001057     -0.000731     -0.001953
      2.31046     -4.03998      7.68246         0.000793     -0.000114      0.002360
      2.31645      1.33691      1.07809        -0.000812     -0.002255      0.000070
      2.32606      6.72359      7.68341         0.000811     -0.001745      0.000743
      0.76698      4.02655      5.47647         0.000815     -0.000743      0.000494
      2.30404      1.34983      7.66037         0.000680     -0.002052     -0.000976
      0.75408     -1.33691      5.47455        -0.000812      0.002255      0.000070
      3.87283      4.03998      3.28601         0.000793      0.000114      0.002360
      3.87330     -1.33444      6.57154        -0.005508      0.007815      0.000438
      5.43567      1.33444      2.17509        -0.005508     -0.007815      0.000438
 -----------------------------------------------------------------------------------
    total drift:                                0.058040     -0.000000     -0.016786
```

The levels, in eV, are:

```
on the mesh  k = 0.3333 0.0000 0.5000  spin 2  highest filled 6.8723  lowest empty 7.9078
on the mesh  k = 0.0000 0.0000 0.0000  spin 2  highest filled 6.7752  lowest empty 7.7948
at an edge   k = 0.3333 0.0000 0.3333  spin 1  highest filled 6.3765  lowest empty 9.4436
at an edge   k = 0.0000 0.0000 0.0000  spin 1  highest filled 6.3600  lowest empty 9.4055
at an edge   k = 0.3333 0.0000 0.3333  spin 2  highest filled 6.8675  lowest empty 8.0048
at an edge   k = 0.0000 0.0000 0.0000  spin 2  highest filled 6.7751  lowest empty 7.7949
```

The gap is 7.7948 − 6.8723 = 0.9225 eV.

Together, the points are:

| pressure (GPa) | volume (Å³/atom) | energy (meV/atom) | a, b, c (Å) | space group | gap (eV) | cell's moment (μB) | largest atom's moment (μB) | Ge–O (Å) | Ru–O (Å) | Sr–O (Å) | Ti–O (Å) |
| --- | --- | --- | --- | --- | --- | --- | --- | --- | --- | --- | --- |
| 0.000 | 11.580 | 0.00 | 9.4856, 16.4023, 9.4795 | Cc | 1.001 | 4.00 | 1.10 | 1.8992 | 1.9637 | 2.7358 | 1.9484 |
| 1.995 | 11.464 | 0.72 | 9.4539, 16.3470, 9.4474 | Cc | 0.983 | 4.00 | 1.10 | 1.8927 | 1.9573 | 2.7266 | 1.9419 |
| 4.980 | 11.301 | 4.23 | 9.4093, 16.2691, 9.4024 | Cc | 0.961 | 4.00 | 1.09 | 1.8836 | 1.9484 | 2.7137 | 1.9327 |
| 10.058 | 11.050 | 15.90 | 9.3390, 16.1465, 9.3316 | Cc | 0.922 | 4.00 | 1.08 | 1.8698 | 1.9349 | 2.6936 | 1.9186 |

By 10.06 GPa the crystal's lengths have changed by -1.55% on average, and its mean bond lengths by -1.55% for Ge–O, -1.47% for Ru–O, -1.54% for Sr–O and -1.53% for Ti–O. The columns of bonds follow the same pairs of atoms at every pressure, those that at rest are within 1.2 times an atom's nearest distance and under 1 Å longer than the sum of the covalent radii, or else under 1.1 times that sum, counting only a cation's distances to anions.

The Birch–Murnaghan equation of third order is P = (3K/2)(x⁷ − x⁵)[1 + (3/4)(K′ − 4)(x² − 1)], with x = (V₀/V)^(1/3). With V₀ held at 11.580 Å³/atom, a fit to 4 points gives K = 193.3 ± 0.2 GPa and K′ = 4.50 ± 0.06, where the error bars are the standard errors of the fit. It returns the pressures 0.000 1.998 4.978 10.058 GPa, and misses none by more than 0.003. A single crystal under pressure has the same stress everywhere, so K should equal Reuss's bound from the elastic tensor, which is 193.0 GPa.

The parabola through the three points nearest to zero pressure gives the gap a slope of -9.5 ± 1.1 meV/GPa. Against the logarithm of the volume the slope, which is the gap's deformation potential, is +1.84 ± 0.20 eV. The error bar is the largest change as further points join the fit.

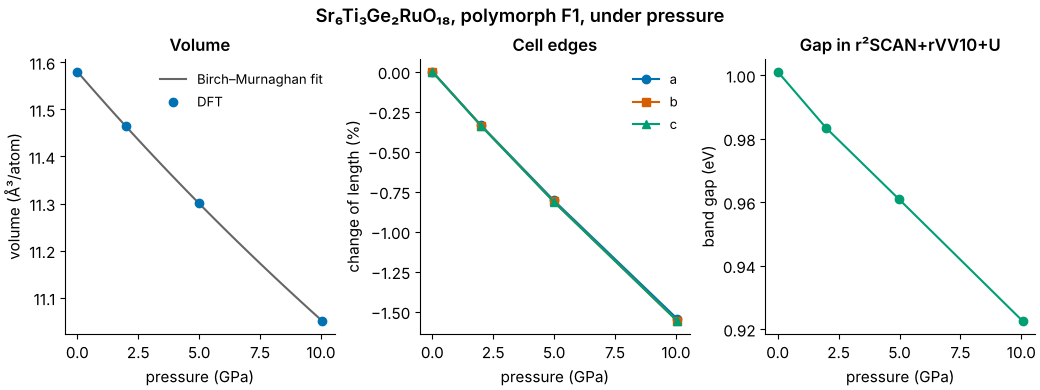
The volume of polymorph F1 against pressure (left), and the change in its cell's edges (middle) and its gap in DFT (right). That is the conventional Cc cell of these runs, whose a, b and c at rest are 9.49, 16.40 and 9.48 Å. At 10.06 GPa the volume is 4.6% smaller than at rest.

### As a strained film

The (0 0 1) planes are the lattice's most widely spaced, with the normal (0.00, 0.00, 1.00), and are the one orientation tried for a film. That plane is stretched or squeezed equally in all directions, as a substrate would hold it, with a positive misfit for a stretch, while the atoms, the thickness and the tilt of the cell's third axis relax. The cell is bulk crystal, with no surface or interface.

At a misfit of -2.0% the points were:

```
point 1
DAV:  34    -0.810272838620E+03    0.24629E-05   -0.22840E-05 10080   0.165E-02
   1 F= -.81027284E+03 E0= -.81027284E+03  d E =-.778878E-28  mag=     4.0000
  in kB      74.74395    73.91292   -12.03126     0.00000    -0.00000    -0.64349
  largest force 45.7 meV/Å
point 2
DAV:  18    -0.810283016688E+03   -0.13140E-05   -0.27706E-06  6930   0.990E-03
   1 F= -.81028302E+03 E0= -.81028302E+03  d E =-.219042E-17  mag=     4.0000
  in kB      78.36084    78.07208    -4.71259     0.00000    -0.00000     0.44313
  largest force 21.1 meV/Å
point 3
DAV:  10    -0.810283449855E+03   -0.56622E-06   -0.53332E-06  7845   0.134E-02
   1 F= -.81028345E+03 E0= -.81028345E+03  d E =-.182608E-14  mag=     4.0000
  in kB      78.06138    77.68547    -5.22411     0.00000    -0.00000    -0.12632
  largest force 4.5 meV/Å
point 4
DAV:  14    -0.810281902396E+03    0.46702E-06   -0.25397E-05 12525   0.209E-02
   1 F= -.81028190E+03 E0= -.81028190E+03  d E =-.737691E-12  mag=     4.0000
  in kB      76.89801    76.54917    -6.43323     0.00000    -0.00000    -0.58914
  largest force 21.8 meV/Å
point 5
DAV:  12    -0.810283417804E+03    0.32464E-06   -0.83154E-06  9360   0.143E-02
   1 F= -.81028342E+03 E0= -.81028342E+03  d E =-.423530E-20  mag=     4.0000
  in kB      77.79685    77.53698    -5.37382     0.00000    -0.00000    -0.01028
  largest force 10.5 meV/Å
point 6
DAV:   5    -0.810283548053E+03   -0.27165E-05   -0.24190E-05 11475   0.229E-02
   1 F= -.81028355E+03 E0= -.81028355E+03  d E =-.254910E-19  mag=     4.0000
  in kB      78.20870    77.63119    -5.15333     0.00000    -0.00000    -0.47907
  largest force 40.7 meV/Å
point 7
DAV:  11    -0.810283379998E+03    0.61889E-06   -0.20342E-06  6735   0.123E-02
   1 F= -.81028338E+03 E0= -.81028338E+03  d E =-.506729E-19  mag=     4.0000
  in kB      77.92071    77.61807    -5.42427     0.00000    -0.00000     0.23421
  largest force 12.1 meV/Å
point 8
DAV:   5    -0.810283327235E+03    0.23999E-05   -0.19883E-05 12885   0.201E-02
   1 F= -.81028333E+03 E0= -.81028333E+03  d E =-.120359E-18  mag=     4.0000
  in kB      77.78968    77.39976    -5.57732     0.00000    -0.00000     0.04345
  largest force 3.9 meV/Å
```

The last point's cell, positions and forces are:

```
  volume of cell :      676.31
      direct lattice vectors                 reciprocal lattice vectors
     4.647948661 -8.037126300  0.003555728     0.107546100 -0.062211291  0.036911639
     4.647948661  8.037126300  0.003555728     0.107546100  0.062211291  0.036911639
    -3.106053154 -0.000000000  9.049825707    -0.000084511  0.000000000  0.110470360

 POSITION                                       TOTAL-FORCE (eV/Angst)
 -----------------------------------------------------------------------------------
      4.58044      2.69237      7.91824         0.001172      0.000588     -0.001373
      2.27813     -6.69923      7.79504         0.001335     -0.000143      0.000992
      4.58159     -0.00511      7.93471         0.000427      0.001656     -0.000150
      3.12026      0.02413      5.55316         0.000370     -0.000181     -0.000386
      5.50340     -1.33849      5.68276         0.001480     -0.000007      0.000564
      3.16269     -2.66764      5.57990        -0.000832     -0.001423      0.000218
      1.47426     -2.65000      3.40982         0.001968      0.000196     -0.001206
      3.82919     -4.01652      3.27829         0.000765     -0.000350      0.001418
      6.13187      2.69374      3.46669         0.000649     -0.000695     -0.000548
      3.14617     -5.36156      5.63801        -0.001173     -0.000050      0.001569
      0.77371      1.35367      5.74298        -0.000252      0.000007     -0.001375
     -1.49521      0.03165      5.59807        -0.000924      0.000499      0.001067
      6.13461      0.00511      3.40980         0.000427     -0.001656     -0.000150
      3.83116      6.69923      3.27013         0.001335      0.000143      0.000992
      6.13346     -2.69237      3.39333         0.001172     -0.000588     -0.001373
      4.69282     -2.71241      1.10763        -0.001639     -0.000152      0.001844
      2.35516      3.99659      1.23485        -0.001400      0.000559     -0.001774
      4.72747     -5.33702      1.09281        -0.001304      0.000075      0.001768
      1.44750      2.71664      3.41106         0.001293     -0.000012     -0.001755
      3.76007      1.36469      3.30351        -0.001543     -0.001598      0.000128
      1.44299     -0.00807      3.38646         0.000994      0.000130     -0.001798
      0.05781     -0.03165      1.07315        -0.000924     -0.000499      0.001067
      2.32674     -1.35367      1.21806        -0.000252     -0.000007     -0.001375
      4.69919      5.36156      1.11310        -0.001173      0.000050      0.001569
      4.57884     -2.69374      7.99161         0.000649      0.000695     -0.000548
      2.27617      4.01652      7.80320         0.000765      0.000350      0.001418
     -0.07876      2.65000      7.93473         0.001968     -0.000196     -0.001206
      4.71572      2.66764      1.05499        -0.000832      0.001423      0.000218
      7.05642      1.33849      1.15785         0.001480      0.000007      0.000564
      4.67329     -0.02413      1.02825         0.000370      0.000181     -0.000386
     -0.11003      0.00807      7.91137         0.000994     -0.000130     -0.001798
      2.20704     -1.36469      7.82843        -0.001543      0.001598      0.000128
     -0.10552     -2.71664      7.93598         0.001293      0.000012     -0.001755
      3.17445      5.33702      5.61772        -0.001304     -0.000075      0.001768
      0.80213     -3.99659      5.75976        -0.001400     -0.000559     -0.001774
      3.13980      2.71241      5.63255        -0.001639      0.000152      0.001844
      3.89398     -6.67162      0.00771        -0.001746     -0.000203      0.000377
      2.29927     -4.03080      4.50052         0.001659      0.002191      0.000676
      2.34096      6.67162      4.53262        -0.001746      0.000203      0.000377
      2.29195      1.35176      4.49491        -0.001660      0.000050     -0.001777
      0.74624      4.03080      9.02543         0.001659     -0.002191      0.000676
      0.73892     -1.35176      9.01983        -0.001660     -0.000050     -0.001777
     -0.79369      1.34232      6.77060        -0.000911      0.000050      0.000186
      5.41503     -4.01000      2.25585         0.001220     -0.000436     -0.001140
      0.75934     -1.34232      2.24569        -0.000911     -0.000050      0.000186
      3.86201      4.01000      6.78076         0.001220      0.000436     -0.001140
      5.41133      1.35078      5.66034        -0.000275     -0.001363      0.000055
      3.84611     -1.34735      3.35235         0.000975      0.000422      0.000776
      2.32637     -4.00463      1.11290        -0.000331      0.000424     -0.000178
      3.86386     -6.69413      3.38408        -0.000382      0.000106     -0.001290
      6.96435     -1.35078      1.13543        -0.000275      0.001363      0.000055
      2.29809     -4.02363      7.90438         0.000398     -0.001014      0.000229
      2.31438      1.32853      1.11363        -0.000686     -0.000814      0.001140
      2.31083      6.69413      7.90899        -0.000382     -0.000106     -0.001290
      0.77334      4.00463      5.63782        -0.000331     -0.000424     -0.000178
      2.29308      1.34735      7.87727         0.000975     -0.000422      0.000776
      0.76135     -1.32853      5.63854        -0.000686      0.000814      0.001140
      3.85112      4.02363      3.37947         0.000398      0.001014      0.000229
      3.85823     -1.33207      6.76573         0.000355     -0.003463      0.001742
      5.41126      1.33207      2.24082         0.000355      0.003463      0.001742
 -----------------------------------------------------------------------------------
    total drift:                                0.029543     -0.000000      0.082123
```

The levels, in eV, are:

```
on the mesh  k = -0.3333 0.3333 0.0000  spin 2  highest filled 6.5936  lowest empty 7.6372
on the mesh  k = 0.0000 0.0000 0.0000  spin 2  highest filled 6.5381  lowest empty 7.5540
at an edge   k = 0.3333 0.0000 0.3333  spin 1  highest filled 6.0936  lowest empty 9.1143
at an edge   k = 0.0000 0.0000 0.0000  spin 1  highest filled 6.1003  lowest empty 9.0718
at an edge   k = 0.3333 0.0000 0.3333  spin 2  highest filled 6.5870  lowest empty 7.7245
at an edge   k = 0.0000 0.0000 0.0000  spin 2  highest filled 6.5381  lowest empty 7.5542
```

The gap is 7.5540 − 6.5936 = 0.9604 eV.

At a misfit of +2.0% the points were:

```
point 1
DAV:  26    -0.810317912457E+03   -0.26252E-06   -0.11188E-05  8985   0.123E-02
   1 F= -.81031791E+03 E0= -.81031791E+03  d E =-.115399E-15  mag=     4.0000
  in kB     -77.85818   -77.27864    -0.19041     0.00000    -0.00000     0.88467
  largest force 140.3 meV/Å
point 2
DAV:  16    -0.810324672056E+03   -0.29938E-05   -0.14141E-05 10320   0.148E-02
   1 F= -.81032467E+03 E0= -.81032467E+03  d E =-.322203E-50  mag=     4.0000
  in kB     -79.45906   -79.41746    -5.55757    -0.00000    -0.00000    -0.29510
  largest force 75.9 meV/Å
point 3
DAV:  13    -0.810326309833E+03   -0.68778E-06   -0.20333E-05  9015   0.120E-02
   1 F= -.81032631E+03 E0= -.81032631E+03  d E =-.350684E-47  mag=     4.0000
  in kB     -79.36878   -79.11424    -5.31655     0.00000    -0.00000     0.01147
  largest force 4.1 meV/Å
```

The last point's cell, positions and forces are:

```
  volume of cell :      714.16
      direct lattice vectors                 reciprocal lattice vectors
     4.837666491 -8.365172300  0.000396668     0.103352505 -0.059771632  0.037941208
     4.837666491  8.365172300  0.000396668     0.103352505  0.059771632  0.037941208
    -3.239163243  0.000000000  8.823536526    -0.000009293 -0.000000000  0.113329831

 POSITION                                       TOTAL-FORCE (eV/Angst)
 -----------------------------------------------------------------------------------
      4.82343      2.80584      7.68002         0.001385      0.000628      0.000334
      2.42618     -6.96408      7.67423         0.001265      0.000599      0.000977
      4.82874     -0.00058      7.66927        -0.001708     -0.002457     -0.000351
      3.16218      0.04787      5.48644         0.000754     -0.000486     -0.002291
      5.67817     -1.39011      5.46892         0.001932      0.000325     -0.001513
      3.21448     -2.78148      5.50665        -0.000619      0.000676     -0.000552
      1.58995     -2.75227      3.29291         0.000544     -0.001000     -0.000778
      4.05465     -4.16250      3.28524         0.000203      0.000080      0.000003
      6.46677      2.82632      3.29778         0.000702      0.001273      0.002788
      3.21341     -5.58464      5.52152        -0.001249     -0.000983     -0.000101
      0.73575      1.41919      5.52014        -0.001510      0.000516     -0.000423
     -1.61401      0.03147      5.48990         0.000854      0.000015      0.001601
      6.44833      0.00058      3.25750        -0.001708      0.002457     -0.000351
      4.04576      6.96408      3.26246         0.001265     -0.000599      0.000977
      6.44301     -2.80584      3.26825         0.001385     -0.000628      0.000334
      4.82838     -2.83364      1.10600        -0.000602     -0.001292      0.001373
      2.38301      4.17690      1.10828        -0.001095      0.000767     -0.001259
      4.86167     -5.55933      1.09894        -0.001304     -0.000898     -0.000530
      1.56143      2.82716      3.28152         0.000396     -0.000354     -0.000855
      3.96155      1.40738      3.29085        -0.002109      0.000669      0.000927
      1.54684     -0.00897      3.27358         0.001522      0.000730     -0.000344
      0.00557     -0.03147      1.07813         0.000854     -0.000015      0.001601
      2.35534     -1.41919      1.10837        -0.001510     -0.000516     -0.000423
      4.83300      5.58464      1.10975        -0.001249      0.000983     -0.000101
      4.84719     -2.82632      7.70954         0.000702     -0.001273      0.002788
      2.43507      4.16250      7.69701         0.000203     -0.000080      0.000003
     -0.02963      2.75227      7.70468         0.000544      0.001000     -0.000778
      4.83406      2.78148      1.09489        -0.000619     -0.000676     -0.000552
      7.29775      1.39011      1.05715         0.001932     -0.000325     -0.001513
      4.78176     -0.04787      1.07468         0.000754      0.000486     -0.002291
     -0.07275      0.00897      7.68535         0.001522     -0.000730     -0.000344
      2.34197     -1.40738      7.70262        -0.002109     -0.000669      0.000927
     -0.05815     -2.82716      7.69329         0.000396      0.000354     -0.000855
      3.24209      5.55933      5.51071        -0.001304      0.000898     -0.000530
      0.76343     -4.17690      5.52005        -0.001095     -0.000767     -0.001259
      3.20880      2.83364      5.51777        -0.000602      0.001292      0.001373
      4.04846     -6.93559      0.00825        -0.003361     -0.001582     -0.000448
      2.39033     -4.20062      4.37739        -0.000805      0.001019      0.000525
      2.42888      6.93559      4.42002        -0.003361      0.001582     -0.000448
      2.38685      1.40173      4.38401         0.003595     -0.001786     -0.000948
      0.77074      4.20062      8.78915        -0.000805     -0.001019      0.000525
      0.76727     -1.40173      8.79578         0.003595      0.001786     -0.000948
     -0.83284      1.39648      6.59883         0.001794     -0.000141      0.002279
      5.63423     -4.17321      2.19352         0.000184     -0.000780      0.001410
      0.78674     -1.39648      2.18706         0.001794      0.000141      0.002279
      4.01464      4.17321      6.60529         0.000184      0.000780      0.001410
      5.63258      1.41603      5.49809        -0.000710     -0.002082      0.002269
      4.00057     -1.41265      3.28090        -0.001784      0.000298     -0.002248
      2.41195     -4.15366      1.07397         0.001922     -0.000491     -0.000475
      4.04101     -6.97631      3.30837        -0.000745      0.000846     -0.000554
      7.25216     -1.41603      1.08633        -0.000710      0.002082      0.002269
      2.38400     -4.19207      7.71078        -0.000343      0.001994      0.000168
      2.39408      1.38802      1.07516        -0.000048     -0.000884      0.000223
      2.42142      6.97631      7.72014        -0.000745     -0.000846     -0.000554
      0.79237      4.15366      5.48574         0.001922      0.000491     -0.000475
      2.38099      1.41265      7.69267        -0.001784     -0.000298     -0.002248
      0.77449     -1.38802      5.48692        -0.000048      0.000884      0.000223
      4.00358      4.19207      3.29901        -0.000343     -0.001994      0.000168
      4.01102     -1.38401      6.59329         0.000941      0.001816     -0.001209
      5.63060      1.38401      2.18152         0.000941     -0.001816     -0.001209
 -----------------------------------------------------------------------------------
    total drift:                               -0.061125      0.000000     -0.073375
```

The levels, in eV, are:

```
on the mesh  k = 0.3333 0.3333 0.0000  spin 2  highest filled 5.9078  lowest empty 7.0897
on the mesh  k = 0.0000 0.0000 0.0000  spin 2  highest filled 5.8569  lowest empty 6.9367
at an edge   k = 0.3333 0.0000 0.3333  spin 1  highest filled 5.4155  lowest empty 8.3602
at an edge   k = 0.0000 0.0000 0.0000  spin 1  highest filled 5.4072  lowest empty 8.2723
at an edge   k = 0.3333 0.0000 0.3333  spin 2  highest filled 5.8885  lowest empty 7.1126
at an edge   k = 0.0000 0.0000 0.0000  spin 2  highest filled 5.8568  lowest empty 6.9367
```

The gap is 6.9367 − 5.9078 = 1.0289 eV.

The stress that the unstrained cell keeps does work on any strain, which would favour one sign. So the strain energy is the energy less V₀ σ₀:ε, where ε is the whole strain of the relaxed cell. Together, the points are:

| misfit (%) | energy (meV/atom) | strain energy (meV/atom) | from the elastic tensor (meV/atom) | mean tension in the plane (GPa) | strain along the normal (%) | space group | gap (eV) | cell's moment (μB) | largest atom's moment (μB) |
| --- | --- | --- | --- | --- | --- | --- | --- | --- | --- |
| -2.0 | 11.74 | 11.75 | 11.34 | -8.293 | 1.35 | Cc | 0.960 | 4.00 | 1.09 |
| 0.0 | 0.00 | 0.00 | 0.00 | 0.000 | 0.00 | Cc | 1.001 | 4.00 | 1.10 |
| 2.0 | 11.02 | 11.01 | 11.34 | 7.419 | -1.20 | Cc | 1.029 | 4.00 | 1.12 |

The elastic tensor gives this plane a biaxial modulus M of 392.2 GPa, an energy of M e² per volume, and a strain along the normal of -0.66 e. The strain energies depart from that as the response stops being linear.

A strain can split a band edge or change which band it is, so the gap's slope is given for each side, from the unstrained point and the nearest other. For each 1% by which the misfit rises it is +20 meV when squeezed and +14 meV when stretched.

### How far to trust it

The error bars are those of the fits, and leave out the functional's error and the effect of temperature. These runs follow this polymorph alone, in its own cell and symmetry, so they would miss most transitions. These gaps are those of r²SCAN+rVV10+U, which are usually too small, so their changes mean more than their sizes.

Further known sources of error: forms, sites, paths or phases that the search missed.
